# Inelastic neutron scattering: Na8Li7Ga7Cu8Br30, polymorph S8

The nominal charges in Na8Li7Ga7Cu8Br30 are Na +1, Li +1, Ga +1, Cu +1 and Br -1.

The phonons here are calculated in the learned interatomic potential that was used for the structure search.

A neutron that creates a phonon loses that phonon's energy, so the scattering at each momentum transfer Q maps the spectrum. For one mode of angular frequency ω and eigenvector e, the strength is |Σ b·exp(−Q·U·Q/2)·(Q·e)/√m|²·(n + 1)·ħ/(2ω). Σ runs over the primitive cell's N atoms, b is the natural element's coherent scattering length in pymatgen's table, U the atom's mean square displacement, m its mass and n the mode's occupation. The dynamical matrix is taken at Q with the atoms' positions in its phases, so e already holds the phase factor through which the atoms interfere. S(Q, E) is the sum of the strengths in an energy bin, averaged over the directions of Q, and divided by N and by the bin's width. Modes under 0.1 THz are left out.

## Polymorph S8

The phonons are the learned potential's, from a supercell of 1800 atoms. In each of 40 shells of Q, 0.25 1/Å thick, 100 vectors were drawn at random. The table gives S(Q, E) in thousandths of fm² per meV and atom, averaged over ranges of Q in 1/Å. Empty rows are skipped. Below the optical modes the scattering comes from few of the vectors, and is the least sure. Warming fills the low modes, but its thermal factor also weakens every one-phonon line, so the warm spectrum can lie under the cold one at high energies.

| Energy (meV) | 20 K, Q 0 to 2 | 20 K, Q 2 to 4 | 20 K, Q 4 to 6 | 20 K, Q 6 to 8 | 20 K, Q 8 to 10 | 300 K, Q 2 to 10 |
| --- | --- | --- | --- | --- | --- | --- |
| 0.0 to 1.1 | 0.7 | 41.7 | 17.1 | 53.3 | 114.9 | 214.8 |
| 1.1 to 2.2 | 6.6 | 66.6 | 168.1 | 257.1 | 397.7 | 537.3 |
| 2.2 to 3.3 | 16.0 | 131.1 | 307.0 | 502.2 | 707.7 | 667.7 |
| 3.3 to 4.4 | 14.6 | 143.9 | 331.6 | 562.1 | 831.2 | 711.4 |
| 4.4 to 5.5 | 13.0 | 147.6 | 356.3 | 608.7 | 896.1 | 701.8 |
| 5.5 to 6.6 | 11.3 | 127.3 | 313.0 | 531.2 | 782.0 | 549.9 |
| 6.6 to 7.8 | 10.8 | 109.4 | 276.6 | 463.6 | 698.7 | 438.4 |
| 7.8 to 8.9 | 9.7 | 86.7 | 210.5 | 378.5 | 552.7 | 321.0 |
| 8.9 to 10.0 | 8.7 | 71.0 | 181.1 | 315.2 | 461.8 | 249.9 |
| 10.0 to 11.1 | 8.3 | 59.9 | 152.0 | 265.5 | 388.3 | 194.8 |
| 11.1 to 12.2 | 6.1 | 40.8 | 103.9 | 186.4 | 266.8 | 123.3 |
| 12.2 to 13.3 | 6.5 | 39.4 | 101.6 | 180.3 | 249.8 | 111.9 |
| 13.3 to 14.4 | 4.3 | 26.9 | 67.0 | 121.1 | 168.6 | 69.5 |
| 14.4 to 15.5 | 3.7 | 22.9 | 58.2 | 102.1 | 144.4 | 56.0 |
| 15.5 to 16.6 | 5.1 | 26.1 | 66.6 | 120.0 | 171.5 | 62.3 |
| 16.6 to 17.7 | 3.6 | 18.8 | 48.3 | 86.4 | 122.3 | 42.4 |
| 17.7 to 18.8 | 3.8 | 18.5 | 47.2 | 85.8 | 120.0 | 40.6 |
| 18.8 to 19.9 | 4.0 | 18.4 | 48.2 | 85.3 | 116.6 | 38.0 |
| 19.9 to 21.1 | 3.5 | 15.9 | 41.9 | 73.6 | 100.4 | 32.3 |
| 21.1 to 22.2 | 2.7 | 14.0 | 35.0 | 61.9 | 88.8 | 26.5 |
| 22.2 to 23.3 | 2.7 | 12.2 | 31.2 | 53.0 | 69.8 | 20.7 |
| 23.3 to 24.4 | 2.4 | 10.7 | 27.3 | 46.6 | 59.9 | 16.4 |
| 24.4 to 25.5 | 1.6 | 8.2 | 19.8 | 33.8 | 44.5 | 12.3 |
| 25.5 to 26.6 | 1.1 | 5.1 | 14.0 | 24.2 | 32.7 | 8.7 |
| 26.6 to 27.7 | 0.6 | 4.4 | 10.1 | 15.5 | 20.9 | 5.7 |
| 27.7 to 28.8 | 0.5 | 3.0 | 7.5 | 11.7 | 15.2 | 4.3 |
| 28.8 to 29.9 | 1.1 | 4.3 | 12.7 | 22.5 | 28.3 | 8.8 |
| 29.9 to 31.0 | 1.1 | 4.7 | 12.8 | 21.9 | 29.5 | 8.2 |
| 31.0 to 32.1 | 0.1 | 0.6 | 1.0 | 1.9 | 2.3 | 0.7 |
| 32.1 to 33.2 | 0.3 | 1.9 | 4.5 | 6.3 | 7.1 | 2.1 |
| 33.2 to 34.4 | 0.3 | 2.1 | 4.5 | 7.1 | 7.7 | 2.1 |
| 34.4 to 35.5 | 0.2 | 1.4 | 3.3 | 5.0 | 5.8 | 1.5 |
| 35.5 to 36.6 | 0.6 | 3.1 | 8.3 | 13.1 | 16.9 | 3.0 |
| 36.6 to 37.7 | 0.1 | 1.1 | 2.4 | 3.8 | 4.1 | 1.1 |
| 37.7 to 38.8 | 0.2 | 1.1 | 2.7 | 3.7 | 4.1 | 1.1 |
| 38.8 to 39.9 | 0.0 | 0.1 | 0.3 | 0.5 | 0.7 | 0.1 |
| 39.9 to 41.0 | 0.0 | 0.0 | 0.1 | 0.0 | 0.1 | 0.0 |
| 41.0 to 42.1 | 0.0 | 0.3 | 0.6 | 0.8 | 0.9 | 0.3 |
| 42.1 to 43.2 | 0.1 | 0.9 | 1.9 | 2.9 | 3.2 | 0.9 |

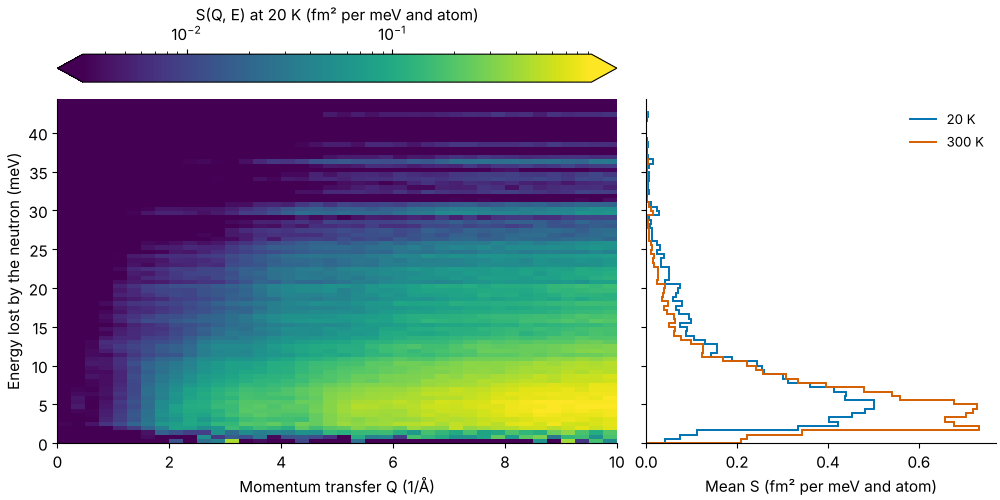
The coherent one-phonon scattering by a powder of S8 at 20 K (left, on a logarithmic scale), and its mean over Q from 2 to 10 1/Å at two temperatures (right). The speckle comes from sampling 100 vectors in each shell of Q.

These are the peaks of the mean spectrum at 20 K. A peak is a bin, 0.55 meV wide, that stands over three combined standard errors above the dip between it and any higher one. The search starts after the first bin that lies wholly above 0.1 THz, and at most the ten highest are listed.

| Energy (meV) | THz | S (fm² per meV and atom) | Standard error of S over ten batches of directions |
| --- | --- | --- | --- |
| 4.7 | 1.14 | 0.5023 | ±0.0058 |
| 12.5 | 3.01 | 0.1567 | ±0.0021 |
| 15.8 | 3.82 | 0.0979 | ±0.0009 |
| 18.0 | 4.35 | 0.0779 | ±0.0008 |
| 20.2 | 4.89 | 0.0752 | ±0.0009 |
| 22.4 | 5.43 | 0.0503 | ±0.0007 |
| 24.1 | 5.83 | 0.0396 | ±0.0005 |
| 25.2 | 6.10 | 0.0300 | ±0.0005 |
| 29.6 | 7.17 | 0.0289 | ±0.0009 |
| 36.3 | 8.78 | 0.0154 | ±0.0004 |

## Limits

As a test, six supercells were drawn from the harmonic phonons' own distribution of displacements, with zero-point motion. This is the rms force that the harmonic constants miss in them, as a share of the whole, at the first of 100, 300 and 600 K where it passes 40%. The test's supercell is smaller than the phonons', and has harmonic constants of its own. A large share need not shift an element's mean frequency much.

| T (K) | All atoms of S8 | Li | Na | Cu | Ga | Br |
| --- | --- | --- | --- | --- | --- | --- |
| 100 | 33% | 43% | 27% | 35% | 32% | 32% |
| 300 | 53% | 68% | 51% | 58% | 45% | 51% |

The bars cover the sampling alone. Incoherent scattering, absorption, scattering by several phonons and the modes' widths are left out, as is which Q and E an instrument can reach. For these phonons DFT's structure of S8 was relaxed afresh in the learned potential, which changed it by 0.9% in volume and up to 0.72 Å in an atom's place. The phonons are those of the result, which can differ from the search's structure too. In S8 53% of the rms force at 300 K isn't harmonic, so its values at that temperature and above are rough. For Li in S8 43% of the rms force isn't harmonic at 100 K, so that element's motion is rough from there. No separate long-range electric term is added to the phonons, so the splitting of longitudinal from transverse optical modes is missing at Γ and rough near it.
